# Polymorphs under pressure: Sn2B2OF8, polymorph S4

DFT here is VASP in r²SCAN+rVV10.

The nominal charges in Sn2B2OF8 are Sn +2, B +3, O -2 and F -1.

## The polymorphs of Sn2B2OF8 under pressure

Pressure favours the denser polymorph, since its free energy rises at a rate equal to its volume. All are counted from S4, which has the lowest free energy at 300 K among those calculated in DFT, though it need not have the lowest static energy. To first order, one that lies ΔF above it and differs in volume by ΔV overtakes it at P = −ΔF/ΔV, where one GPa times one Å³ is 6.2415 meV. The static energy ΔE gives a second estimate, without vibrations or the orderings' entropy.

No new runs are needed for this. A static energy is that of the polymorph's lowest state, as it was relaxed for the ranking in r²SCAN+rVV10, with no spin–orbit coupling, and a volume is the mean over its states by their shares at 300 K. The free energies are those of the polymorphs' ranking, which adds the learned potential's harmonic vibrations and the orderings' entropy to DFT's energies. A relaxation settles a volume only roughly, so a ΔV within a chosen 0.5%, here 0.063 Å³/atom, is taken to leave the crossing unresolved.

| polymorph | volume (Å³/atom) | ΔV (Å³/atom) | ΔF at 300 K (meV/atom) | static ΔE (meV/atom) | crossing at 300 K (GPa) | static crossing (GPa) |
| --- | --- | --- | --- | --- | --- | --- |
| S4 | 12.586 | 0.000 | 0.00 | 0.00 | — | — |
| S6 | 12.582 | -0.004 | +0.10 | +0.09 | unresolved | unresolved |
| S5 | 12.613 | +0.027 | +0.51 | +0.07 | unresolved | unresolved |
| S1 | 12.751 | +0.165 | +0.60 | -0.04 | none | already lower |
| F1 | 13.343 | +0.757 | +3.98 | +3.95 | none | none |
| S9 | 13.000 | +0.414 | +4.54 | +4.20 | none | none |
| S11 | 12.940 | +0.354 | +4.62 | +4.32 | none | none |
| S2 | 13.209 | +0.623 | +4.81 | +2.98 | none | none |
| S23 | 13.299 | +0.713 | +5.64 | +7.44 | none | none |
| S42 | 13.388 | +0.802 | +8.22 | +10.40 | none | none |
| S76 | 13.308 | +0.722 | +9.16 | +12.62 | none | none |
| S70 | 13.320 | +0.734 | +9.38 | +11.51 | none | none |
| S93 | 13.623 | +1.037 | +9.63 | +13.34 | none | none |
| S131 | 13.581 | +0.995 | +10.96 | +14.06 | none | none |
| S108 | 14.190 | +1.604 | +11.61 | +15.80 | none | none |
| S278 | 13.329 | +0.743 | +14.83 | +20.79 | none | none |
| S195 | 14.198 | +1.612 | +16.38 | +21.56 | none | none |
| S287 | 13.614 | +1.028 | +19.16 | +24.65 | none | none |
| S610 | 13.616 | +1.030 | +25.21 | +32.04 | none | none |
| S1022 | 14.173 | +1.587 | +34.23 | +37.96 | none | none |
| S1154 | 13.918 | +1.332 | +35.87 | +40.70 | none | none |

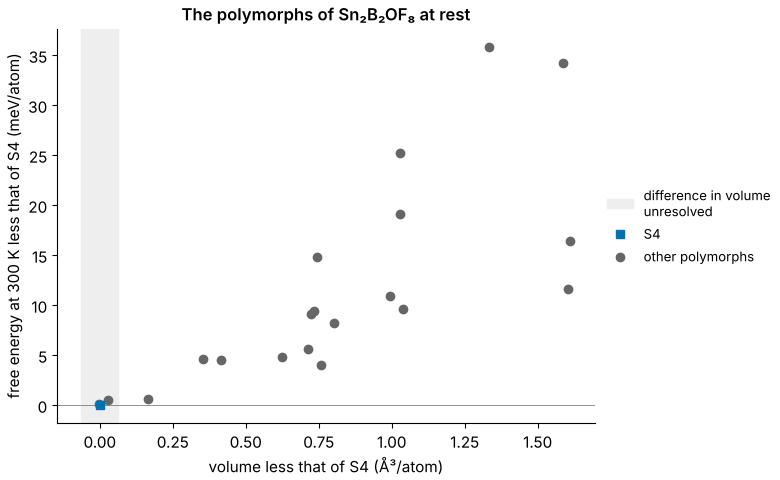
Each polymorph's free energy at 300 K against its static volume, both counted from those of S4. Pressure favours the points to the left.

First order neglects that two polymorphs may compress differently, so it holds only at a pressure that is small beside the bulk modulus. That of S4 is 21.5 GPa, and the order is followed to a fifth of it, 4.3 GPa. No polymorph that is more than 0.5% denser overtakes S4 at 300 K up to 4.3 GPa. Allowing for a volume that is up to 0.063 Å³/atom smaller than calculated, S6 and S5 might overtake S4 below 4.3 GPa.

### How far to trust it

The thermal terms are the learned potential's and harmonic, which is poor for a polymorph with soft modes, and nothing here measures their error. The volumes are static ones at rest, so thermal expansion is left out. Only polymorphs that were calculated in DFT are compared, so a denser one that is high at rest would be missed, and so would decomposition into other compounds.
